# Thermal expansion and heat capacity: Ba2Ge3Br16, polymorph S1

The nominal charges in Ba2Ge3Br16 are Ba +2, Ge +4 and Br -1.

The phonons here are calculated in the learned interatomic potential that was used for the structure search.

A harmonic crystal doesn't expand. A real one does because its frequencies change with strain, so that straining it can lower the phonons' free energy at the cost of some elastic energy. Two routes are taken. The first expands to first order about the static structure, which gives every direction. The second finds the least of the free energy over several volumes, which also gives the bulk modulus against temperature, but it keeps the static shape of the cell at each volume. Neither includes the change of frequency that the phonons' own amplitudes bring.

## Polymorph S1

The structure (P1, 42 atoms) was taken from DFT and relaxed again in the learned potential, since phonons need a structure at rest in the forces that are used. Its volume went from 35.648 to 35.359 Å³ per atom, a change of −0.8%, and the furthest that an atom moved within the cell was 0.107 Å. The conventional cell is then a = 8.213, b = 8.252 and c = 22.305 Å, with α = 95.2°, β = 99.3° and γ = 90.0°.

The force constants come from moving each of the 42 atoms of the primitive cell by ±0.02 Å along three axes, in a supercell of 1176 atoms whose shortest repeat is 36.9 Å. On a mesh of 10×10×4 wave vectors, which avoids Γ, the frequencies reach 10.50 THz and average 3.54 THz. The lowest is 0.08 THz, so none is imaginary.

The mesh's modes are spread as follows, per atom of the crystal. Each mode is divided among the elements by their shares of its kinetic energy.

| Frequency (THz) | All | Ge | Br | Ba |
| --- | --- | --- | --- | --- |
| 0.00 to 0.35 | 0.0154 | 0.0022 | 0.0116 | 0.0015 |
| 0.35 to 0.70 | 0.1693 | 0.0237 | 0.1380 | 0.0076 |
| 0.70 to 1.05 | 0.3868 | 0.0350 | 0.3357 | 0.0160 |
| 1.05 to 1.40 | 0.3073 | 0.0183 | 0.2649 | 0.0241 |
| 1.40 to 1.75 | 0.1401 | 0.0051 | 0.0991 | 0.0360 |
| 1.75 to 2.10 | 0.0781 | 0.0004 | 0.0465 | 0.0313 |
| 2.10 to 2.45 | 0.2324 | 0.0006 | 0.2059 | 0.0259 |
| 2.45 to 2.80 | 0.2731 | 0.0013 | 0.2459 | 0.0260 |
| 2.80 to 3.15 | 0.0985 | 0.0008 | 0.0716 | 0.0261 |
| 3.15 to 3.50 | 0.4039 | 0.0610 | 0.3269 | 0.0161 |
| 3.50 to 3.85 | 0.1743 | 0.0167 | 0.1303 | 0.0274 |
| 3.85 to 4.20 | 0.0817 | 0.0002 | 0.0610 | 0.0204 |
| 4.20 to 4.55 | 0.0633 | 0.0001 | 0.0379 | 0.0254 |
| 4.55 to 4.90 | 0.0045 | 0.0000 | 0.0024 | 0.0021 |
| 6.65 to 7.00 | 0.0476 | 0.0001 | 0.0475 | 0.0000 |
| 7.00 to 7.35 | 0.0952 | 0.0001 | 0.0951 | 0.0000 |
| 9.45 to 9.80 | 0.1000 | 0.0606 | 0.0393 | 0.0001 |
| 9.80 to 10.15 | 0.1999 | 0.1228 | 0.0771 | 0.0000 |
| 10.15 to 10.51 | 0.1287 | 0.0797 | 0.0489 | 0.0000 |

### Heat capacity and entropy

With x = hν/kT, a mode adds k·x²eˣ/(eˣ − 1)² to the heat capacity, k[x/(eˣ − 1) − ln(1 − e⁻ˣ)] to the entropy, and hν/2 + kT ln(1 − e⁻ˣ) to the free energy. These are averaged over the mesh, and given per atom. The mean square frequency is 21.63 THz², which corresponds to a Debye temperature of (h/k)·√(5⟨ν²⟩/3) = 288 K.

| T (K) | Free energy (meV) | Energy (meV) | Entropy (k) | Cv (k) | Cv (J/(g K)) |
| --- | --- | --- | --- | --- | --- |
| 0 | 21.98 | 21.98 | 0.0000 | 0.0000 | 0.0000 |
| 30 | 21.21 | 23.26 | 0.7911 | 1.1119 | 0.1096 |
| 40 | 20.37 | 24.36 | 1.1566 | 1.4314 | 0.1411 |
| 50 | 19.23 | 25.70 | 1.5036 | 1.6767 | 0.1653 |
| 75 | 15.14 | 29.79 | 2.2664 | 2.0742 | 0.2045 |
| 100 | 9.55 | 34.53 | 2.8987 | 2.3163 | 0.2284 |
| 125 | 2.72 | 39.71 | 3.4343 | 2.4810 | 0.2446 |
| 150 | −5.19 | 45.19 | 3.8975 | 2.5974 | 0.2561 |
| 200 | −23.71 | 56.73 | 4.6668 | 2.7429 | 0.2704 |
| 250 | −45.20 | 68.74 | 5.2885 | 2.8243 | 0.2784 |
| 300 | −69.13 | 81.02 | 5.8081 | 2.8732 | 0.2833 |
| 350 | −95.14 | 93.47 | 6.2535 | 2.9046 | 0.2864 |
| 400 | −122.94 | 106.03 | 6.6428 | 2.9257 | 0.2884 |
| 450 | −152.32 | 118.67 | 6.9883 | 2.9406 | 0.2899 |
| 500 | −183.11 | 131.37 | 7.2987 | 2.9515 | 0.2910 |
| 600 | −248.40 | 156.87 | 7.8382 | 2.9658 | 0.2924 |
| 700 | −317.97 | 182.47 | 8.2961 | 2.9747 | 0.2933 |
| 800 | −391.21 | 208.13 | 8.6938 | 2.9804 | 0.2938 |
| 900 | −467.67 | 233.83 | 9.0450 | 2.9844 | 0.2942 |
| 1000 | −546.99 | 259.56 | 9.3596 | 2.9873 | 0.2945 |

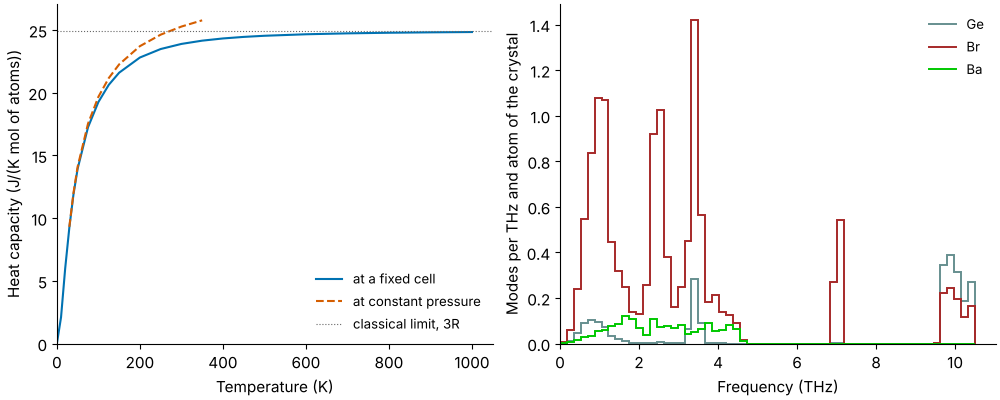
The lattice's heat capacity in S1 (left), and the density of the phonons from which it comes, divided among the elements by their shares of each mode's kinetic energy (right). The curve at constant pressure ends before the strain from warming passes 1.7% in the mean or 3% in one direction.

### Stiffness

The cell was strained by ±0.6% in each of the six Voigt directions, with shears as engineering strains, and its atoms were relaxed each time. x, y and z are the Cartesian axes in which the conventional cell's unit vectors are a = (−1.000, 0.000, 0.000), b = (0.000, −1.000, 0.000), c = (0.162, 0.091, 0.983). Stresses are in GPa, and positive in tension.

| Strain | xx | yy | zz | yz | xz | xy | Energy (meV/atom) | Largest shift (Å) |
| --- | --- | --- | --- | --- | --- | --- | --- | --- |
| +xx | 0.111 | 0.050 | 0.048 | 0.000 | −0.006 | −0.001 | 0.077 | 0.016 |
| −xx | −0.111 | −0.049 | −0.046 | 0.001 | 0.010 | 0.002 | 0.075 | 0.024 |
| +yy | 0.050 | 0.099 | 0.028 | 0.000 | 0.000 | 0.002 | 0.069 | 0.014 |
| −yy | −0.049 | −0.101 | −0.026 | 0.000 | 0.003 | −0.002 | 0.069 | 0.014 |
| +zz | 0.047 | 0.028 | 0.089 | 0.000 | 0.001 | 0.001 | 0.062 | 0.021 |
| −zz | −0.047 | −0.027 | −0.090 | 0.000 | 0.002 | −0.001 | 0.062 | 0.019 |
| +yz | −0.001 | −0.001 | −0.001 | 0.016 | 0.005 | 0.001 | 0.013 | 0.017 |
| −yz | 0.001 | −0.001 | 0.000 | −0.016 | −0.005 | −0.001 | 0.013 | 0.016 |
| +xz | −0.006 | −0.001 | −0.001 | 0.005 | 0.043 | 0.000 | 0.031 | 0.022 |
| −xz | 0.008 | 0.002 | 0.001 | −0.005 | −0.041 | 0.000 | 0.030 | 0.021 |
| +xy | −0.002 | 0.001 | 0.001 | 0.001 | 0.000 | 0.045 | 0.032 | 0.005 |
| −xy | 0.001 | −0.003 | −0.001 | −0.001 | 0.000 | −0.044 | 0.032 | 0.005 |

Each column of the stiffness is the difference between two such stresses over 0.012. So C₁₁ = (0.111 − (−0.111))/0.012 = 18.5 GPa. Making the matrix symmetric and giving it the relaxed structure's symmetry changes no entry by more than 0.1 GPa.

| C (GPa) | xx | yy | zz | yz | xz | xy |
| --- | --- | --- | --- | --- | --- | --- |
| xx | 18.5 | 8.3 | 7.8 | −0.1 | −1.2 | −0.3 |
| yy | 8.3 | 16.7 | 4.5 | 0.0 | −0.3 | 0.3 |
| zz | 7.8 | 4.5 | 15.0 | −0.1 | −0.1 | 0.2 |
| yz | −0.1 | 0.0 | −0.1 | 2.7 | 0.8 | 0.2 |
| xz | −1.2 | −0.3 | −0.1 | 0.8 | 7.0 | 0.0 |
| xy | −0.3 | 0.3 | 0.2 | 0.2 | 0.0 | 7.4 |

Its least eigenvalue is 2.5 GPa, so it resists every strain. Its inverse is the compliance S, and one over the sum of S's upper left nine entries is the static bulk modulus under even pressure, 9.8 GPa.

### Grüneisen parameters

The force constants were calculated again in each of the twelve strained cells. A mode with eigenvector e and angular frequency ω then has γᵢ = −⟨e|∂D/∂εᵢ|e⟩/(2ω²) = −∂ln ω/∂εᵢ, where D is the dynamical matrix, and its volume parameter is the mean of γ along x, y and z. The optical modes at Γ are these. Modes within 0.005 THz share their mean. No separate long-range electric term is added to the phonons, so the splitting of longitudinal from transverse optical modes is missing at Γ and rough near it.

| Mode | THz | Mostly | γ xx | γ yy | γ zz | γ volume |
| --- | --- | --- | --- | --- | --- | --- |
| 4 | 0.32 | Br 71% | −0.38 | 2.87 | 2.97 | 1.82 |
| 5 | 0.39 | Br 77% | 0.16 | 2.89 | 3.10 | 2.05 |
| 6 | 0.55 | Br 79% | −7.74 | −6.74 | −4.87 | −6.45 |
| 7 | 0.59 | Br 76% | −2.21 | −4.35 | −1.36 | −2.64 |
| 8 | 0.68 | Br 88% | 2.01 | 4.09 | 4.76 | 3.62 |
| 9 | 0.70 | Br 92% | 2.60 | 4.54 | 4.26 | 3.80 |
| 10 | 0.74 | Br 94% | 3.42 | 2.90 | 3.69 | 3.34 |
| 11 | 0.78 | Br 96% | 3.02 | 4.30 | 4.20 | 3.84 |
| 12 | 0.80 | Br 78% | 2.72 | 2.54 | 4.31 | 3.19 |
| 13 | 0.81 | Br 86% | 1.49 | 2.41 | 2.35 | 2.08 |
| 14 | 0.85 | Br 91% | 3.11 | 2.48 | 3.00 | 2.86 |
| 15 | 0.87 | Br 95% | 2.38 | 3.41 | 2.43 | 2.74 |
| 16 | 0.87 | Br 86% | 0.90 | 2.28 | 1.87 | 1.68 |
| 17 | 0.89 | Br 82% | 0.74 | 4.00 | 1.16 | 1.97 |
| 18 | 0.93 | Br 88% | 0.59 | 1.88 | 0.82 | 1.10 |
| 19 | 0.94 | Br 82% | 3.69 | 2.82 | 3.11 | 3.20 |
| 20 | 0.96 | Br 82% | 2.40 | 2.83 | 3.10 | 2.78 |
| 21 | 0.97 | Br 82% | 2.72 | 3.40 | 3.68 | 3.27 |
| 22 | 0.98 | Br 83% | 3.08 | 2.79 | 3.68 | 3.18 |
| 23 | 1.01 | Br 95% | 2.07 | 3.28 | 2.50 | 2.61 |
| 24 | 1.03 | Br 93% | 3.54 | 3.36 | 3.69 | 3.53 |
| 25 | 1.04 | Br 90% | 3.03 | 2.96 | 3.51 | 3.17 |
| 26 | 1.07 | Br 93% | 3.11 | 1.91 | 2.85 | 2.62 |
| 27 | 1.08 | Br 92% | 1.10 | 2.65 | 2.36 | 2.04 |
| 28 | 1.09 | Br 93% | 3.25 | 2.34 | 3.60 | 3.06 |
| 29 | 1.11 | Br 87% | 3.31 | 2.84 | 2.88 | 3.01 |
| 30 | 1.13 | Br 89% | 0.29 | 2.31 | 2.29 | 1.63 |
| 31 | 1.17 | Br 95% | 3.70 | 2.99 | 1.98 | 2.89 |
| 32 | 1.19 | Br 88% | 1.37 | 3.81 | 2.90 | 2.70 |
| 33 | 1.22 | Br 87% | 3.69 | 1.65 | 2.23 | 2.52 |
| 34 | 1.24 | Br 97% | 4.06 | 3.05 | 2.43 | 3.18 |
| 35 | 1.30 | Br 93% | 2.60 | 2.82 | 2.84 | 2.75 |
| 36 | 1.40 | Br 81% | 3.04 | 1.10 | 3.81 | 2.65 |
| 37 | 1.41 | Br 85% | 3.32 | 1.40 | 3.85 | 2.86 |
| 38 | 1.46 | Br 82% | 2.20 | 1.75 | 4.31 | 2.75 |
| 39 | 1.55 | Br 73% | −2.89 | −1.54 | −0.65 | −1.69 |
| 40 | 1.59 | Ba 51% | 0.76 | 0.86 | 2.42 | 1.35 |
| 41 | 1.61 | Br 54% | 1.06 | 1.32 | 2.42 | 1.60 |
| 42 | 1.62 | Br 85% | 2.67 | 1.58 | 4.52 | 2.92 |
| 43 | 1.86 | Br 59% | 0.71 | 0.50 | 1.95 | 1.06 |
| 44 | 1.88 | Br 65% | 0.14 | 0.61 | 0.59 | 0.45 |
| 45 | 1.95 | Ba 70% | 1.67 | 3.40 | 0.73 | 1.93 |
| 46 | 2.09 | Br 91% | 0.41 | −1.31 | 1.13 | 0.08 |
| 47 | 2.14 | Ba 68% | −0.07 | −0.25 | −0.02 | −0.12 |
| 48 | 2.23 | Br 99% | 0.08 | −0.22 | 0.52 | 0.13 |
| 49 | 2.26 | Br 94% | 0.16 | 0.13 | 0.55 | 0.28 |
| 50 | 2.27 | Br 100% | 0.05 | 0.24 | 0.77 | 0.35 |
| 51 | 2.30 | Br 85% | 0.34 | 0.28 | 0.69 | 0.44 |
| 52 | 2.30 | Br 94% | 0.34 | 0.28 | 0.69 | 0.44 |
| 53 | 2.33 | Br 94% | 1.86 | 0.95 | 0.83 | 1.21 |
| 54 | 2.44 | Br 98% | 0.52 | 0.42 | 1.03 | 0.66 |
| 55 | 2.45 | Br 90% | 0.86 | 0.91 | 0.63 | 0.80 |
| 56 | 2.47 | Br 92% | 0.57 | 0.38 | 0.62 | 0.52 |
| 57 | 2.48 | Br 85% | 1.38 | 1.34 | 0.65 | 1.13 |
| 58 | 2.48 | Br 77% | 1.38 | 1.34 | 0.65 | 1.13 |
| 59 | 2.49 | Br 78% | 0.96 | 0.43 | 0.94 | 0.78 |
| 60 | 2.51 | Br 97% | 0.78 | 0.83 | 0.51 | 0.71 |
| 61 | 2.53 | Br 97% | 0.68 | 0.73 | 0.73 | 0.71 |
| 62 | 2.57 | Br 98% | 0.69 | 0.78 | 0.55 | 0.67 |
| 63 | 2.58 | Br 97% | 0.72 | 0.80 | 0.71 | 0.74 |
| 64 | 2.60 | Br 99% | 0.92 | 0.98 | 1.02 | 0.97 |
| 65 | 2.62 | Br 97% | 0.77 | 0.65 | 0.47 | 0.63 |
| 66 | 2.72 | Br 65% | 1.23 | 1.82 | 0.80 | 1.28 |
| 67 | 2.74 | Br 80% | 0.92 | 0.82 | 0.69 | 0.81 |
| 68 | 2.78 | Br 90% | 1.25 | 0.85 | 1.30 | 1.13 |
| 69 | 2.82 | Br 77% | 1.84 | 1.26 | 0.35 | 1.15 |
| 70 | 3.06 | Br 72% | 1.19 | 0.62 | 0.90 | 0.90 |
| 71 | 3.09 | Br 75% | 1.74 | 1.00 | 0.42 | 1.05 |
| 72 | 3.18 | Br 87% | 1.34 | 0.96 | 0.41 | 0.90 |
| 73 | 3.27 | Br 80% | 0.00 | 0.08 | 0.19 | 0.09 |
| 74 | 3.29 | Br 93% | 0.80 | 0.72 | 0.42 | 0.65 |
| 75 | 3.30 | Br 81% | 0.50 | 0.37 | 0.24 | 0.37 |
| 76 | 3.31 | Br 81% | 0.40 | 0.25 | 0.36 | 0.34 |
| 77 | 3.34 | Br 80% | 0.04 | 0.01 | 0.27 | 0.11 |
| 78 | 3.35 | Br 80% | 0.12 | 0.07 | 0.27 | 0.15 |
| 79 | 3.35 | Br 83% | 0.08 | 0.21 | 0.18 | 0.15 |
| 80 | 3.37 | Br 80% | 0.17 | 0.17 | 0.28 | 0.21 |
| 81 | 3.37 | Br 80% | 0.17 | 0.17 | 0.28 | 0.21 |
| 82 | 3.38 | Br 83% | 0.24 | 0.29 | 0.15 | 0.23 |
| 83 | 3.39 | Br 82% | 0.28 | 0.21 | 0.20 | 0.23 |
| 84 | 3.40 | Br 81% | 0.28 | 0.21 | 0.20 | 0.23 |
| 85 | 3.41 | Br 83% | 0.35 | 0.30 | 0.45 | 0.37 |
| 86 | 3.42 | Br 83% | 0.37 | 0.34 | 0.37 | 0.36 |
| 87 | 3.45 | Br 80% | 0.37 | 0.26 | 0.47 | 0.37 |
| 88 | 3.46 | Br 77% | 0.68 | 0.54 | 0.32 | 0.51 |
| 89 | 3.51 | Br 73% | 0.45 | 0.46 | 0.20 | 0.37 |
| 90 | 3.55 | Br 81% | 0.31 | 0.17 | 0.27 | 0.25 |
| 91 | 3.60 | Br 80% | 0.77 | 0.62 | 0.48 | 0.62 |
| 92 | 3.61 | Br 81% | 0.15 | 0.02 | 0.11 | 0.09 |
| 93 | 3.68 | Br 57% | 1.11 | 0.76 | 0.36 | 0.74 |
| 94 | 3.70 | Ba 56% | 1.03 | 0.43 | 0.39 | 0.62 |
| 95 | 3.85 | Br 67% | 1.59 | 1.53 | 0.37 | 1.16 |
| 96 | 3.86 | Br 62% | 2.33 | 2.34 | 0.43 | 1.70 |
| 97 | 3.94 | Br 77% | 1.89 | 1.83 | 0.42 | 1.38 |
| 98 | 3.99 | Br 90% | 1.72 | 1.80 | 0.30 | 1.27 |
| 99 | 4.04 | Br 80% | 1.43 | 1.69 | 0.40 | 1.17 |
| 100 | 4.04 | Br 87% | 1.41 | 1.49 | 0.43 | 1.11 |
| 101 | 4.21 | Br 50% | 1.00 | 1.28 | 0.51 | 0.93 |
| 102 | 4.28 | Br 59% | 1.22 | 1.74 | 0.40 | 1.12 |
| 103 | 6.99 | Br 100% | 0.06 | 0.02 | 0.07 | 0.05 |
| 104 | 7.00 | Br 100% | 0.06 | 0.02 | 0.09 | 0.06 |
| 105 | 7.04 | Br 100% | 0.07 | 0.05 | 0.15 | 0.09 |
| 106 | 7.04 | Br 100% | 0.07 | 0.05 | 0.15 | 0.09 |
| 107 | 7.06 | Br 100% | 0.07 | −0.02 | 0.09 | 0.04 |
| 108 | 7.06 | Br 100% | 0.07 | −0.02 | 0.09 | 0.04 |
| 109 | 9.66 | Ge 60% | 0.15 | 0.02 | 0.01 | 0.06 |
| 110 | 9.70 | Ge 61% | 0.13 | 0.05 | −0.05 | 0.04 |
| 111 | 9.76 | Ge 61% | 0.13 | 0.08 | 0.06 | 0.09 |
| 112 | 9.76 | Ge 60% | 0.10 | 0.02 | 0.13 | 0.08 |
| 113 | 9.80 | Ge 61% | 0.00 | −0.06 | 0.14 | 0.03 |
| 114 | 9.81 | Ge 61% | 0.00 | −0.02 | 0.15 | 0.04 |
| 115 | 9.89 | Ge 61% | −0.01 | −0.02 | 0.20 | 0.06 |
| 116 | 9.91 | Ge 61% | 0.03 | −0.03 | −0.13 | −0.05 |
| 117 | 9.92 | Ge 61% | 0.05 | −0.03 | 0.26 | 0.09 |
| 118 | 10.03 | Ge 62% | 0.06 | −0.07 | 0.09 | 0.03 |
| 119 | 10.04 | Ge 62% | 0.07 | −0.08 | 0.09 | 0.03 |
| 120 | 10.05 | Ge 61% | 0.05 | −0.05 | 0.15 | 0.05 |
| 121 | 10.08 | Ge 62% | 0.03 | 0.02 | 0.21 | 0.08 |
| 122 | 10.10 | Ge 62% | 0.04 | −0.01 | −0.05 | −0.01 |
| 123 | 10.32 | Ge 61% | −0.04 | 0.04 | 0.12 | 0.04 |
| 124 | 10.36 | Ge 61% | −0.03 | 0.06 | 0.15 | 0.06 |
| 125 | 10.36 | Ge 63% | 0.03 | 0.02 | −0.05 | 0.00 |
| 126 | 10.46 | Ge 63% | 0.06 | 0.07 | 0.03 | 0.05 |

Over the whole mesh, with the branches numbered by frequency at each wave vector:

| Branch | Range (THz) | Mean γ | Its standard deviation | Heat capacity at 300 K (k) | Mostly |
| --- | --- | --- | --- | --- | --- |
| 1 | 0.08 to 0.51 | 3.17 | 1.18 | 0.985 | Br 80% |
| 2 | 0.10 to 0.55 | 2.43 | 0.49 | 1.000 | Br 79% |
| 3 | 0.19 to 0.59 | 2.50 | 0.46 | 0.999 | Br 81% |
| 4 | 0.32 to 0.62 | 2.47 | 0.56 | 0.999 | Br 80% |
| 5 | 0.41 to 0.65 | 2.33 | 1.19 | 0.999 | Br 81% |
| 6 | 0.47 to 0.67 | 2.50 | 1.16 | 0.999 | Br 81% |
| 7 | 0.58 to 0.70 | 2.67 | 0.93 | 0.999 | Br 82% |
| 8 | 0.66 to 0.73 | 2.83 | 0.58 | 0.999 | Br 84% |
| 9 | 0.68 to 0.75 | 2.72 | 0.42 | 0.999 | Br 84% |
| 10 | 0.70 to 0.79 | 2.84 | 0.43 | 0.999 | Br 85% |
| 11 | 0.74 to 0.81 | 2.81 | 0.36 | 0.999 | Br 86% |
| 12 | 0.77 to 0.83 | 2.74 | 0.44 | 0.999 | Br 86% |
| 13 | 0.79 to 0.86 | 2.70 | 0.39 | 0.999 | Br 86% |
| 14 | 0.82 to 0.87 | 2.89 | 0.38 | 0.998 | Br 87% |
| 15 | 0.83 to 0.89 | 2.85 | 0.44 | 0.998 | Br 87% |
| 16 | 0.86 to 0.91 | 2.84 | 0.35 | 0.998 | Br 86% |
| 17 | 0.89 to 0.94 | 2.80 | 0.37 | 0.998 | Br 85% |
| 18 | 0.91 to 0.95 | 2.93 | 0.36 | 0.998 | Br 86% |
| 19 | 0.92 to 0.97 | 2.97 | 0.27 | 0.998 | Br 86% |
| 20 | 0.94 to 0.99 | 3.01 | 0.26 | 0.998 | Br 88% |
| 21 | 0.96 to 1.01 | 2.98 | 0.21 | 0.998 | Br 89% |
| 22 | 0.98 to 1.02 | 3.04 | 0.29 | 0.998 | Br 90% |
| 23 | 1.01 to 1.04 | 3.10 | 0.33 | 0.998 | Br 90% |
| 24 | 1.02 to 1.06 | 3.05 | 0.30 | 0.998 | Br 89% |
| 25 | 1.04 to 1.08 | 3.03 | 0.27 | 0.998 | Br 89% |
| 26 | 1.06 to 1.10 | 3.03 | 0.27 | 0.998 | Br 90% |
| 27 | 1.08 to 1.11 | 3.02 | 0.28 | 0.997 | Br 90% |
| 28 | 1.09 to 1.13 | 2.95 | 0.29 | 0.997 | Br 89% |
| 29 | 1.10 to 1.16 | 2.91 | 0.27 | 0.997 | Br 88% |
| 30 | 1.13 to 1.18 | 2.84 | 0.41 | 0.997 | Br 89% |
| 31 | 1.15 to 1.20 | 2.92 | 0.22 | 0.997 | Br 89% |
| 32 | 1.17 to 1.22 | 2.88 | 0.26 | 0.997 | Br 88% |
| 33 | 1.19 to 1.24 | 2.76 | 0.25 | 0.997 | Br 86% |
| 34 | 1.22 to 1.31 | 2.45 | 0.53 | 0.997 | Br 82% |
| 35 | 1.27 to 1.36 | 2.45 | 0.34 | 0.996 | Br 81% |
| 36 | 1.30 to 1.40 | 2.32 | 0.37 | 0.996 | Br 78% |
| 37 | 1.33 to 1.44 | 2.37 | 0.33 | 0.996 | Br 78% |
| 38 | 1.38 to 1.48 | 2.38 | 0.26 | 0.996 | Br 79% |
| 39 | 1.43 to 1.58 | 2.00 | 0.90 | 0.995 | Br 76% |
| 40 | 1.49 to 1.61 | 1.96 | 0.50 | 0.995 | Br 69% |
| 41 | 1.51 to 1.64 | 2.23 | 0.65 | 0.995 | Br 73% |
| 42 | 1.59 to 1.65 | 2.23 | 0.78 | 0.994 | Br 71% |
| 43 | 1.65 to 1.86 | 1.21 | 0.35 | 0.994 | Br 55% |
| 44 | 1.70 to 1.90 | 0.88 | 0.37 | 0.993 | Br 55% |
| 45 | 1.82 to 1.97 | 0.86 | 0.44 | 0.992 | Br 51% |
| 46 | 1.92 to 2.12 | 0.83 | 0.29 | 0.991 | Br 70% |
| 47 | 2.09 to 2.21 | 0.48 | 0.25 | 0.990 | Br 83% |
| 48 | 2.11 to 2.28 | 0.66 | 0.25 | 0.990 | Br 91% |
| 49 | 2.26 to 2.35 | 0.61 | 0.29 | 0.989 | Br 80% |
| 50 | 2.27 to 2.35 | 0.57 | 0.25 | 0.989 | Br 86% |
| 51 | 2.29 to 2.38 | 0.52 | 0.12 | 0.988 | Br 94% |
| 52 | 2.30 to 2.41 | 0.59 | 0.17 | 0.988 | Br 91% |
| 53 | 2.34 to 2.41 | 0.68 | 0.17 | 0.988 | Br 87% |
| 54 | 2.37 to 2.45 | 0.70 | 0.18 | 0.988 | Br 88% |
| 55 | 2.38 to 2.47 | 0.63 | 0.12 | 0.988 | Br 94% |
| 56 | 2.41 to 2.48 | 0.71 | 0.12 | 0.987 | Br 93% |
| 57 | 2.42 to 2.49 | 0.76 | 0.13 | 0.987 | Br 92% |
| 58 | 2.44 to 2.51 | 0.77 | 0.09 | 0.987 | Br 93% |
| 59 | 2.48 to 2.53 | 0.76 | 0.06 | 0.987 | Br 94% |
| 60 | 2.51 to 2.58 | 0.71 | 0.15 | 0.986 | Br 94% |
| 61 | 2.53 to 2.59 | 0.66 | 0.15 | 0.986 | Br 95% |
| 62 | 2.56 to 2.62 | 0.69 | 0.14 | 0.986 | Br 95% |
| 63 | 2.57 to 2.63 | 0.79 | 0.10 | 0.986 | Br 92% |
| 64 | 2.60 to 2.65 | 0.77 | 0.10 | 0.985 | Br 87% |
| 65 | 2.61 to 2.66 | 0.80 | 0.10 | 0.985 | Br 83% |
| 66 | 2.64 to 2.73 | 0.99 | 0.13 | 0.985 | Br 86% |
| 67 | 2.69 to 2.88 | 0.99 | 0.18 | 0.984 | Br 80% |
| 68 | 2.72 to 2.89 | 1.00 | 0.16 | 0.983 | Br 75% |
| 69 | 2.82 to 3.00 | 0.83 | 0.25 | 0.982 | Br 72% |
| 70 | 2.90 to 3.05 | 0.82 | 0.19 | 0.981 | Br 71% |
| 71 | 3.03 to 3.18 | 0.94 | 0.12 | 0.980 | Br 77% |
| 72 | 3.07 to 3.20 | 0.84 | 0.12 | 0.979 | Br 80% |
| 73 | 3.17 to 3.29 | 0.51 | 0.36 | 0.978 | Br 78% |
| 74 | 3.23 to 3.31 | 0.35 | 0.30 | 0.977 | Br 81% |
| 75 | 3.29 to 3.33 | 0.30 | 0.21 | 0.977 | Br 81% |
| 76 | 3.31 to 3.34 | 0.22 | 0.10 | 0.977 | Br 81% |
| 77 | 3.33 to 3.35 | 0.22 | 0.07 | 0.977 | Br 81% |
| 78 | 3.34 to 3.36 | 0.26 | 0.10 | 0.976 | Br 82% |
| 79 | 3.35 to 3.37 | 0.26 | 0.08 | 0.976 | Br 82% |
| 80 | 3.35 to 3.37 | 0.26 | 0.06 | 0.976 | Br 82% |
| 81 | 3.37 to 3.38 | 0.24 | 0.04 | 0.976 | Br 81% |
| 82 | 3.37 to 3.39 | 0.26 | 0.05 | 0.976 | Br 81% |
| 83 | 3.38 to 3.40 | 0.29 | 0.05 | 0.976 | Br 82% |
| 84 | 3.39 to 3.41 | 0.29 | 0.05 | 0.976 | Br 82% |
| 85 | 3.39 to 3.43 | 0.29 | 0.05 | 0.976 | Br 81% |
| 86 | 3.40 to 3.44 | 0.30 | 0.05 | 0.975 | Br 81% |
| 87 | 3.41 to 3.45 | 0.35 | 0.13 | 0.975 | Br 80% |
| 88 | 3.42 to 3.49 | 0.46 | 0.18 | 0.975 | Br 78% |
| 89 | 3.47 to 3.53 | 0.49 | 0.14 | 0.974 | Br 78% |
| 90 | 3.52 to 3.57 | 0.33 | 0.06 | 0.974 | Br 80% |
| 91 | 3.52 to 3.60 | 0.37 | 0.07 | 0.974 | Br 80% |
| 92 | 3.54 to 3.62 | 0.36 | 0.10 | 0.973 | Br 80% |
| 93 | 3.55 to 3.66 | 0.62 | 0.20 | 0.973 | Br 78% |
| 94 | 3.57 to 3.75 | 0.90 | 0.20 | 0.972 | Br 66% |
| 95 | 3.64 to 3.88 | 1.21 | 0.13 | 0.971 | Br 66% |
| 96 | 3.70 to 3.90 | 1.41 | 0.09 | 0.970 | Br 70% |
| 97 | 3.95 to 4.00 | 1.29 | 0.11 | 0.967 | Br 81% |
| 98 | 3.97 to 4.07 | 1.30 | 0.14 | 0.966 | Br 76% |
| 99 | 4.03 to 4.24 | 1.19 | 0.08 | 0.964 | Br 70% |
| 100 | 4.05 to 4.30 | 1.22 | 0.08 | 0.963 | Br 61% |
| 101 | 4.23 to 4.57 | 1.03 | 0.05 | 0.960 | Br 58% |
| 102 | 4.29 to 4.61 | 1.10 | 0.07 | 0.959 | Br 59% |
| 103 | 6.99 to 7.00 | 0.05 | 0.00 | 0.902 | Br 100% |
| 104 | 7.00 to 7.00 | 0.05 | 0.00 | 0.902 | Br 100% |
| 105 | 7.03 to 7.04 | 0.09 | 0.00 | 0.901 | Br 100% |
| 106 | 7.03 to 7.04 | 0.09 | 0.00 | 0.901 | Br 100% |
| 107 | 7.05 to 7.06 | 0.06 | 0.00 | 0.900 | Br 100% |
| 108 | 7.06 to 7.06 | 0.06 | 0.00 | 0.900 | Br 100% |
| 109 | 9.63 to 9.70 | 0.03 | 0.01 | 0.823 | Ge 61% |
| 110 | 9.65 to 9.72 | 0.04 | 0.01 | 0.822 | Ge 61% |
| 111 | 9.69 to 9.76 | 0.08 | 0.01 | 0.821 | Ge 61% |
| 112 | 9.69 to 9.82 | 0.08 | 0.01 | 0.820 | Ge 61% |
| 113 | 9.78 to 9.89 | 0.00 | 0.03 | 0.817 | Ge 61% |
| 114 | 9.81 to 9.90 | 0.00 | 0.03 | 0.817 | Ge 61% |
| 115 | 9.84 to 9.93 | 0.02 | 0.03 | 0.815 | Ge 61% |
| 116 | 9.88 to 9.95 | 0.04 | 0.02 | 0.814 | Ge 61% |
| 117 | 9.92 to 10.01 | 0.04 | 0.02 | 0.813 | Ge 62% |
| 118 | 9.96 to 10.05 | 0.04 | 0.02 | 0.811 | Ge 62% |
| 119 | 9.98 to 10.16 | 0.04 | 0.01 | 0.809 | Ge 62% |
| 120 | 9.99 to 10.19 | 0.03 | 0.02 | 0.809 | Ge 62% |
| 121 | 10.08 to 10.21 | 0.06 | 0.02 | 0.807 | Ge 62% |
| 122 | 10.10 to 10.24 | 0.06 | 0.03 | 0.805 | Ge 62% |
| 123 | 10.28 to 10.35 | 0.04 | 0.01 | 0.801 | Ge 62% |
| 124 | 10.31 to 10.38 | 0.05 | 0.01 | 0.800 | Ge 62% |
| 125 | 10.33 to 10.40 | 0.05 | 0.02 | 0.799 | Ge 62% |
| 126 | 10.34 to 10.50 | 0.06 | 0.01 | 0.798 | Ge 62% |

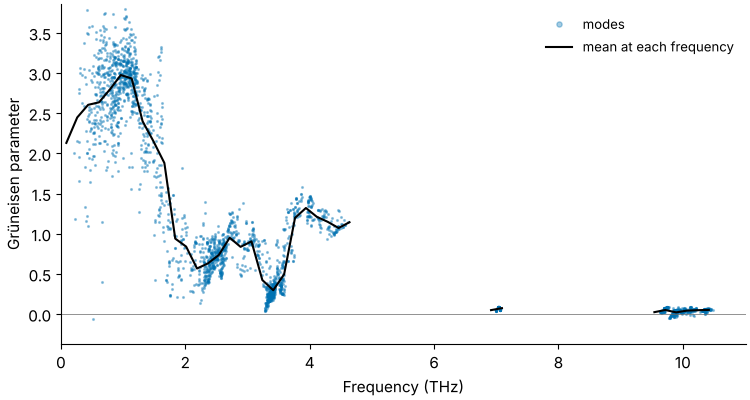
The volume Grüneisen parameters of 2,500 modes of S1 picked at random from the mesh, of which 4 lie outside the plot. A positive one softens as the crystal swells. Modes with a negative one hold 1.2% of the heat capacity at 300 K.

### Expansion to first order

Warming at a fixed cell builds up a thermal pressure, positive in compression, whose slope with temperature is Σ c·γᵢ/V over the modes, where c is a mode's heat capacity. Letting the cell yield turns that into α = S·Σ c·γ/V. At 300 K, Cv = 2.8732 k per atom and V = 35.359 Å³ per atom, so Cv/V = 1.1219 MPa/K.

| Direction | γ, weighted by heat capacity | Thermal pressure's slope (MPa/K) | α (10⁻⁶/K) |
| --- | --- | --- | --- |
| xx | 1.226 | 1.375 | 16.82 |
| yy | 1.332 | 1.494 | 62.39 |
| zz | 1.284 | 1.440 | 68.42 |
| yz | −0.013 | −0.015 | −0.36 |
| xz | −0.111 | −0.125 | −11.16 |
| xy | 0.058 | 0.065 | 4.65 |

The first three add up to a volume coefficient of 147.6×10⁻⁶/K, and the shears are engineering strains. The tensor's principal values are 16.1, 62.5, 69.0×10⁻⁶/K. Zero-point motion alone swells the static cell by 0.55% in volume. The heat capacity at constant pressure adds T·V·α·C·α, which is 0.1664 k per atom at 300 K.

| T (K) | γ = αBV/Cv | α along a (10⁻⁶/K) | along b | along c | α volume | Volume over the static one (%) | Cp (J/(K mol of atoms)) |
| --- | --- | --- | --- | --- | --- | --- | --- |
| 30 | 2.204 | 4.38 | 44.35 | 46.54 | 98.00 | 0.701 | 9.307 |
| 40 | 1.966 | 7.05 | 49.50 | 53.07 | 112.52 | 0.807 | 12.009 |
| 50 | 1.817 | 9.21 | 52.90 | 56.75 | 121.85 | 0.924 | 14.099 |
| 75 | 1.618 | 12.60 | 57.56 | 60.97 | 134.21 | 1.246 | 17.533 |
| 100 | 1.509 | 14.30 | 59.66 | 62.70 | 139.77 | 1.590 | 19.673 |
| 125 | 1.438 | 15.23 | 60.74 | 63.61 | 142.70 | 1.943 | 21.168 |
| 150 | 1.390 | 15.79 | 61.34 | 64.16 | 144.42 | 2.302 | 22.258 |
| 200 | 1.333 | 16.37 | 61.95 | 64.77 | 146.24 | 3.029 | 23.711 |
| 250 | 1.303 | 16.66 | 62.24 | 65.08 | 147.13 | 3.763 | 24.628 |
| 300 | 1.285 | 16.82 | 62.39 | 65.26 | 147.63 | 4.500 | 25.273 |
| 350 | 1.274 | 16.92 | 62.48 | 65.38 | 147.94 | 5.239 | 25.771 |

Under 30 K the mesh is too coarse for the few modes that count. By 400 K the strain from warming has passed 1.7% in the mean or 3% in one direction, and a theory of first order gives no value.

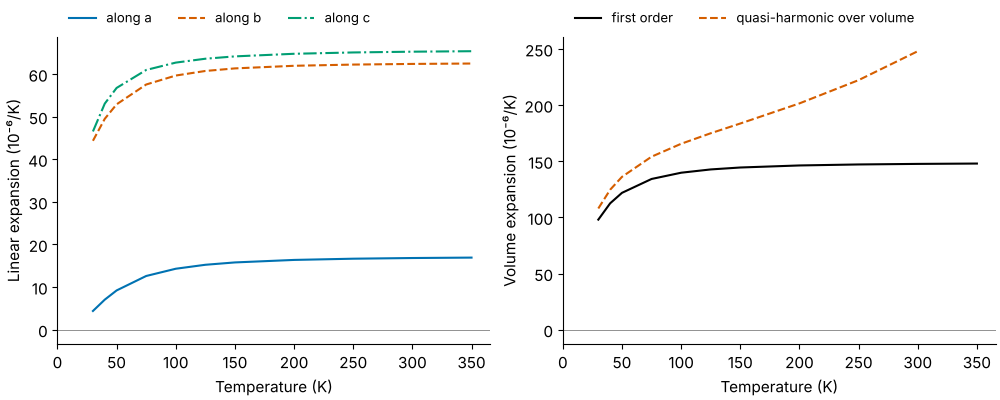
The coefficients of thermal expansion of S1, along the conventional cell's axes to first order (left) and of its volume (right). The first-order curves end before the strain from warming passes 1.7% in the mean or 3% in one direction. The quasi-harmonic curve ends where its least free energy leaves the volumes in the fit, or at 1,000 K.

### The quasi-harmonic approximation over volume

At each of these volumes the cell's shape and the atoms were relaxed in the static potential, and the phonons were calculated again. Energies are in meV per atom, the static one being measured from the static minimum.

| Change (%) | Volume (Å³/atom) | Static energy | Static pressure (GPa) | Lowest mode (THz) | Mean (THz) | Phonons' free energy at 0 K | 300 K | 600 K | 900 K | In the fit |
| --- | --- | --- | --- | --- | --- | --- | --- | --- | --- | --- |
| −3.5 | 34.121 | 1.44 | 0.396 | 0.09 | 3.617 | 22.44 | −65.63 | −241.44 | −457.25 | yes |
| −2.0 | 34.652 | 0.44 | 0.209 | 0.09 | 3.582 | 22.22 | −67.21 | −244.59 | −461.95 | yes |
| −1.0 | 35.005 | 0.11 | 0.098 | 0.09 | 3.561 | 22.09 | −68.20 | −246.55 | −464.90 | yes |
| 0.0 | 35.359 | 0.00 | 0.000 | 0.07 | 3.542 | 21.98 | −69.13 | −248.40 | −467.67 | yes |
| 1.0 | 35.712 | 0.11 | −0.098 | 0.08 | 3.522 | 21.85 | −70.18 | −250.47 | −470.77 | yes |
| 2.0 | 36.066 | 0.43 | −0.187 | 0.08 | 3.503 | 21.73 | −71.25 | −252.61 | −473.97 | yes |
| 3.5 | 36.596 | 1.24 | −0.302 | 0.06 | 3.476 | 21.56 | −72.78 | −255.65 | −478.54 | yes |
| 5.0 | 37.127 | 2.41 | −0.402 | 0.06 | 3.451 | 21.41 | −74.28 | −258.63 | −482.99 | yes |
| 7.0 | 37.834 | 4.43 | −0.510 | 0.05 | 3.421 | 21.22 | −76.26 | −262.59 | −488.92 | yes |
| 9.5 | 38.718 | 7.53 | −0.605 | 0.04i | 3.389 | 21.03 | −78.69 | −267.41 | −496.13 | no |

Modes that are imaginary or under 0.1 THz are left out of the sums, and take their entropy with them. So the fit uses the longest run of volumes round the static one in which a real lowest mode keeps a third of its frequency, the share that is left out changes by under 0.05%, the cell relaxed, and the results lie on smooth curves.

The static energy is fitted by a third-order Birch–Murnaghan curve, which gives the calculated pressures within 0.01 GPa, and the phonons' free energy by a parabola, which misses it at 300 K by at most 0.066 meV per atom. Their sum F is least at the equilibrium volume. There B = V·∂²F/∂V², α = (∂s/∂V)/B with s the entropy, and Cp = Cv + T·V·B·α².

| T (K) | Volume (Å³/atom) | B (GPa) | α volume (10⁻⁶/K) | The same to first order | Cp (J/(K mol of atoms)) |
| --- | --- | --- | --- | --- | --- |
| 0 | 35.5441 | 9.7 | 0.0 | 0.0 | 0.000 |
| 50 | 35.6908 | 9.3 | 136.1 | 121.8 | 14.203 |
| 75 | 35.8216 | 9.0 | 154.1 | 134.2 | 17.657 |
| 100 | 35.9646 | 8.7 | 165.5 | 139.8 | 19.829 |
| 125 | 36.1187 | 8.4 | 174.9 | 142.7 | 21.373 |
| 150 | 36.2802 | 8.1 | 183.6 | 144.4 | 22.529 |
| 200 | 36.6310 | 7.4 | 201.5 | 146.2 | 24.170 |
| 250 | 37.0208 | 6.8 | 222.2 | 147.1 | 25.373 |
| 300 | 37.4580 | 6.1 | 248.0 | 147.6 | 26.443 |

By 350 K the least free energy has left the volumes in the fit, and no value is given.

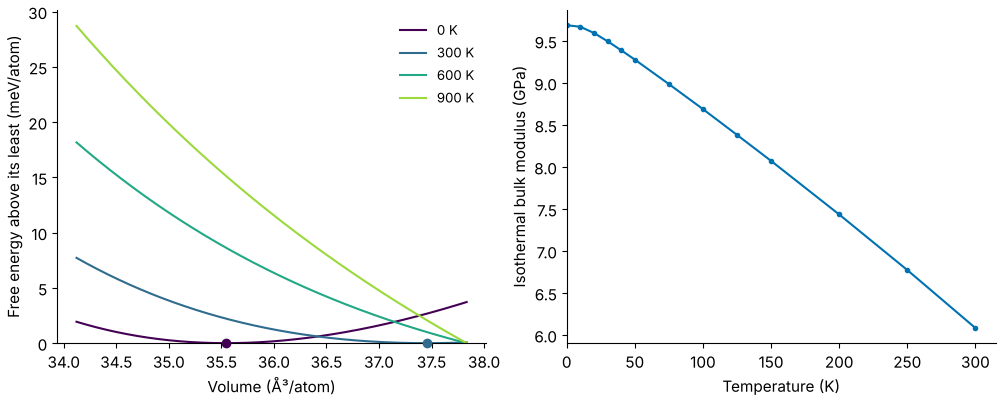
The fitted quasi-harmonic free energy of S1 against volume, each curve measured from its own lowest value, with a dot on each minimum that lies inside the range (left). The bulk modulus is the curvature at the minimum (right).

### Error bars

The first-order calculation was repeated with a supercell of 546 atoms, a mesh of 8×8×2 and strains of ±1.0%. Its lowest mode is 0.13 THz. At 300 K the two runs give the following.

| Run | α along a (10⁻⁶/K) | along b | along c | α volume | γ = αBV/Cv | Static B (GPa) | Cp (J/(K mol of atoms)) | Entropy (J/(K mol of atoms)) |
| --- | --- | --- | --- | --- | --- | --- | --- | --- |
| Main | 16.82 | 62.39 | 65.26 | 147.63 | 1.28 | 9.76 | 25.27 | 48.29 |
| Repeated | 18.48 | 62.10 | 66.51 | 149.84 | 1.31 | 9.82 | 25.32 | 48.32 |

The fit over volume was repeated without an outer volume.

| Fit | B (GPa) | α volume (10⁻⁶/K) |
| --- | --- | --- |
| All volumes | 6.08 | 247.99 |
| Without the smallest | 5.89 | 257.23 |

The potential was tested against r²SCAN+rVV10 in a cell of 42 atoms of S1, at rest and with every atom moved at random by about 0.06 Å along each axis, one way and then the opposite way. The part of the forces that changes sign is harmonic, and the part that keeps its sign is anharmonic.

| Part | DFT's rms force (eV/Å) | The potential's over DFT's, by least squares | Rms miss |
| --- | --- | --- | --- |
| Harmonic | 0.6915 | 1.01 | 2% |
| Anharmonic | 0.2028 | 1.00 | 2% |

Scaling each set of constants to match DFT gives a further row. The expansion goes as the cubic constants over the square of the harmonic ones, γ as their plain ratio, B as the harmonic ones, and the entropy as −1.5R times their logarithm.

| Value | Source | Arithmetic | Change |
| --- | --- | --- | --- |
| Volume expansion, first order (10⁻⁶/K) | supercell, mesh and strain | 149.84 − 147.63 | 2.21 |
| Volume expansion, first order (10⁻⁶/K) | the two theories | 247.99 − 147.63 | 100.36 |
| Volume expansion, first order (10⁻⁶/K) | the potential against DFT | 147.63 × (1.01²/1.00 − 1) | 2.97 |
| Volume expansion, quasi-harmonic over volume (10⁻⁶/K) | the two theories | 147.63 − 247.99 | −100.36 |
| Volume expansion, quasi-harmonic over volume (10⁻⁶/K) | the fit's range | 257.23 − 247.99 | 9.24 |
| Volume expansion, quasi-harmonic over volume (10⁻⁶/K) | the potential against DFT | 247.99 × (1.01²/1.00 − 1) | 4.98 |
| Grüneisen parameter, αBV/Cv | supercell, mesh and strain | 1.31 − 1.28 | 0.03 |
| Grüneisen parameter, αBV/Cv | the two theories | 100.36 × 0.0087, which is BV/Cv in 10⁶ K | 0.87 |
| Grüneisen parameter, αBV/Cv | the potential against DFT | 1.28 × (1.01/1.00 − 1) | 0.01 |
| Cp (J/(K mol of atoms)) | supercell, mesh and strain | 25.32 − 25.27 | 0.05 |
| Cp (J/(K mol of atoms)) | the expansion's bar | 2 × 100.43/147.63 × 1.38, which is Cp − Cv | 1.88 |
| Vibrational entropy (J/(K mol of atoms)) | supercell, mesh and strain | 48.32 − 48.29 | 0.03 |
| Vibrational entropy (J/(K mol of atoms)) | the potential against DFT | 1.5R × ln 1.01 | 0.12 |
| Static bulk modulus (GPa) | supercell, mesh and strain | 9.82 − 9.76 | 0.06 |
| Static bulk modulus (GPa) | the potential against DFT | 9.76 × (1/1.01 − 1) | −0.10 |
| Bulk modulus, quasi-harmonic over volume (GPa) | the fit's range | 5.89 − 6.08 | −0.19 |
| Bulk modulus, quasi-harmonic over volume (GPa) | the potential against DFT | 6.08 × (1/1.01 − 1) | −0.06 |

A value's bar is the root of the sum of the squares of its changes, and at least one in the last place that is printed.

## The polymorph's values

| At 300 K | Value | Error bar | The bar covers |
| --- | --- | --- | --- |
| Volume expansion, first order (10⁻⁶/K) | 147.6 | ±100.4 | supercell, mesh and strain; the two theories; the potential against DFT |
| Volume expansion, quasi-harmonic over volume (10⁻⁶/K) | 248.0 | ±100.9 | the two theories; the fit's range; the potential against DFT |
| Grüneisen parameter, αBV/Cv | 1.28 | ±0.87 | supercell, mesh and strain; the two theories; the potential against DFT |
| Cp (J/(K mol of atoms)) | 25.27 | ±1.88 | supercell, mesh and strain; the expansion's bar |
| Vibrational entropy (J/(K mol of atoms)) | 48.29 | ±0.12 | supercell, mesh and strain; the potential against DFT |
| Static bulk modulus (GPa) | 9.8 | ±0.1 | supercell, mesh and strain; the potential against DFT |
| Bulk modulus, quasi-harmonic over volume (GPa) | 6.1 | ±0.2 | the fit's range; the potential against DFT |
| Cp (J/(g K)) | 0.300 | ±0.022 | supercell, mesh and strain; the expansion's bar |
| Debye temperature of the hot limit, from the mean square frequency (K) | 288 | not calculated | nothing |

The linear expansion of S1 at 300 K, to first order and in 10⁻⁶/K, is:

| Run | Along a | Along b | Along c | Least principal value | Middle | Greatest |
| --- | --- | --- | --- | --- | --- | --- |
| Main | 16.8 | 62.4 | 65.3 | 16.1 | 62.5 | 69.0 |
| Repeated with other settings | 18.5 | 62.1 | 66.5 | 18.0 | 62.2 | 69.7 |

As a test, six supercells were drawn from the harmonic phonons' own distribution of displacements, with zero-point motion. This is the rms force that the harmonic constants miss in them, as a share of the whole, at the first of 100, 300 and 600 K where it passes 40%. The test's supercell is smaller than the phonons', and has harmonic constants of its own. A large share need not shift an element's mean frequency much.

| T (K) | All atoms of S1 | Ge | Br | Ba |
| --- | --- | --- | --- | --- |
| 300 | 39% | 29% | 44% | 36% |
| 600 | 54% | 39% | 60% | 52% |

No bar covers anharmonicity beyond the quasi-harmonic level or the functional's error. The test against DFT enters only as overall ratios of the forces in a fixed cell, and strains nothing, so the potential's error can be far over these bars, most of all in the bulk modulus. In S1 54% of the rms force at 600 K isn't harmonic, so its values at that temperature and above are rough. For Br in S1 44% of the rms force isn't harmonic at 300 K, so that element's motion is rough from there. No separate long-range electric term is added to the phonons, so the splitting of longitudinal from transverse optical modes is missing at Γ and rough near it. Values above room temperature assume that the phase survives.


The route over volume fits a parabola to the phonons' free energy and entropy. On the same volumes, other polynomials give:
| T (K) | Fit | Volume expansion (10⁻⁶/K) | Bulk modulus (GPa) |
| --- | --- | --- | --- |
| 300 | Parabola, as above | 248.0 | 6.1 |
| 300 | Cubic | 228.5 | 6.5 |
| 300 | Quartic | 180.4 | 8.2 |
So these quasi-harmonic values hang on the fit's order, which no bar covers. The higher orders also follow the noise more, so they
  don't replace the parabola's.